# Phonon polaritons: LaYb2Ge3F19, polymorph F2

The nominal charges in LaYb2Ge3F19 are La +3, Yb +2, Ge +4 and F -1.

The state of this polymorph that was run is F2-1.

The modes are from r²SCAN+rVV10 with a Hubbard U of 3.33 eV on Yb, and the response to a field from HSE06, in our DFT code. The log of the vibrations tells of the spins and the U.

Light and a polar vibration of the same frequency mix into a phonon polariton. Its wave vector is k = 2πν√ε(ν), where ε(ν) is ε∞ plus each mode's S/(ν₀² − ν²). The strengths S follow from the Born charges and the modes, and are printed in the log of the infrared spectrum.

With ε∞ of 2.278, 2.298 and 2.260 along x, y and z, and without damping, these give the following. A dash marks a negative permittivity, at which no wave travels. Only the diagonal is used, which is approximate in a crystal of this low symmetry.

| cm⁻¹ | ε xx | ε yy | ε zz | k/2π along x, y, z's fields (cm⁻¹) |
| --- | --- | --- | --- | --- |
| 10.4 | 7.37 | 8.06 | 7.56 | 28 30 29 |
| 20.4 | 7.46 | 8.22 | 7.72 | 56 58 57 |
| 30.4 | 7.66 | 8.74 | 8.13 | 84 90 87 |
| 40.4 | 7.74 | 8.38 | 9.00 | 112 117 121 |
| 50.4 | 8.33 | 8.48 | 8.34 | 145 147 146 |
| 60.4 | 8.53 | 9.96 | 5.41 | 176 191 140 |
| 70.4 | 11.63 | 9.23 | 9.63 | 240 214 218 |
| 80.4 | -6855.53 | -10563.12 | -3478.93 | – – – |
| 90.4 | 52.84 | 21.79 | 24.71 | 657 422 449 |
| 100.4 | 12.44 | 83.63 | 25.75 | 354 918 510 |
| 110.4 | 8.05 | 13.02 | 17.69 | 313 398 464 |
| 120.4 | 3.48 | 13.43 | 15.26 | 224 441 470 |
| 130.4 | 9.84 | 8.59 | -3.70 | 409 382 – |
| 140.4 | 104.47 | 24.15 | 52.55 | 1435 690 1018 |
| 150.4 | 14.33 | 36.99 | -9.17 | 569 915 – |
| 160.4 | 6.28 | 7.40 | 0.83 | 402 436 146 |
| 170.4 | 10.49 | -20.67 | -13.56 | 552 – – |
| 180.4 | 2.40 | -4.75 | 6.10 | 279 – 445 |
| 190.4 | 6.29 | 15.51 | -23.49 | 478 750 – |
| 200.4 | -55.01 | -61.36 | 2.09 | – – 290 |
| 210.4 | 5.11 | -0.15 | 0.87 | 476 – 196 |
| 220.4 | 7.34 | 2.01 | 6.42 | 597 313 558 |
| 230.4 | 34.55 | -6.12 | 15.14 | 1354 – 896 |
| 240.4 | 1.43 | 2.46 | 4.31 | 288 377 499 |
| 250.4 | 1.07 | -0.69 | 4.26 | 259 – 517 |
| 260.4 | -0.87 | 0.80 | -7.47 | – 233 – |
| 270.4 | 4.54 | 3.35 | 3.36 | 576 495 495 |
| 280.4 | 4.59 | 3.45 | 5.04 | 601 521 629 |
| 290.4 | -0.30 | 5.30 | 5.92 | – 668 707 |
| 300.4 | -86.94 | -36.03 | -24.92 | – – – |
| 310.4 | 7.61 | -9.45 | -0.80 | 857 – – |
| 320.4 | 2.18 | -7.98 | -8.64 | 473 – – |
| 330.4 | 5.81 | 2.69 | 2.30 | 797 542 501 |
| 340.4 | 16.43 | 3.28 | 53.76 | 1380 617 2496 |
| 350.4 | -44.06 | -1.22 | -48.61 | – – – |
| 360.4 | -0.70 | -4.53 | 1.79 | – – 483 |
| 370.4 | -6.17 | -21.23 | -0.95 | – – – |
| 380.4 | 1.82 | 1.22 | 2.55 | 513 420 607 |
| 390.4 | 2.98 | 3.25 | 10.90 | 674 704 1289 |
| 400.4 | -7.80 | 0.04 | -0.35 | – 84 – |
| 410.4 | 9.27 | 4.79 | 4.83 | 1250 898 902 |
| 420.4 | -0.53 | -2.03 | 5.65 | – – 999 |
| 430.4 | -1.44 | -3.33 | -2.00 | – – – |
| 440.4 | 0.81 | -0.39 | 1.01 | 396 – 443 |
| 450.4 | 1.76 | 1.09 | 6.62 | 597 471 1159 |
| 460.4 | 2.52 | 0.88 | -3.37 | 731 431 – |
| 470.4 | 4.29 | 2.05 | 2.47 | 974 674 740 |
| 480.4 | 0.85 | 2.12 | 0.04 | 443 699 90 |
| 490.4 | 2.61 | 2.08 | 1.68 | 793 707 635 |
| 500.4 | -0.65 | 1.28 | 1.31 | – 566 572 |
| 510.4 | 2.09 | 2.60 | 3.80 | 738 823 994 |
| 520.4 | 2.65 | 3.26 | 1.98 | 847 940 732 |
| 530.4 | 2.97 | 2.57 | -3.20 | 913 851 – |
| 540.4 | 5.21 | 4.99 | 1.61 | 1233 1207 685 |
| 550.4 | -21.62 | 8.02 | -1.61 | – 1559 – |
| 560.4 | 0.17 | -164.30 | -2.35 | 233 – – |
| 570.4 | 2.78 | -3.94 | 5.90 | 950 – 1386 |
| 580.4 | 3.01 | 2.70 | -0.29 | 1007 954 – |
| 590.4 | -1.48 | 6.84 | 2.14 | – 1544 864 |
| 600.4 | 1.07 | -3.59 | 4.03 | 621 – 1205 |
| 610.4 | 3.21 | 5.36 | 11.06 | 1093 1413 2030 |
| 620.4 | 1.84 | -3.73 | -3.24 | 841 – – |
| 630.4 | -44.83 | -1.82 | -75.28 | – – – |
| 640.4 | 1.23 | -0.70 | 0.16 | 711 – 259 |
| 650.4 | 121.06 | -0.24 | -2.14 | 7156 – – |
| 660.4 | -3.33 | 0.02 | -1.37 | – 90 – |
| 670.4 | -0.13 | 0.35 | -0.40 | – 396 – |
| 680.4 | -0.78 | 0.44 | 0.04 | – 452 142 |
| 690.4 | -0.14 | 0.60 | 0.32 | – 537 393 |
| 700.4 | 0.20 | 0.73 | 0.53 | 315 600 509 |
| 710.4 | 0.44 | 0.84 | 0.68 | 470 652 588 |
| 720.4 | 0.61 | 0.94 | 0.81 | 564 697 649 |
| 730.4 | 0.75 | 1.02 | 0.92 | 634 736 699 |
| 740.4 | 0.87 | 1.09 | 1.01 | 690 772 742 |
| 750.4 | 0.96 | 1.15 | 1.08 | 737 806 781 |
| 760.4 | 1.05 | 1.21 | 1.15 | 778 836 816 |
| 770.4 | 1.12 | 1.26 | 1.21 | 815 865 848 |
| 780.4 | 1.18 | 1.31 | 1.26 | 849 893 877 |
| 790.4 | 1.24 | 1.35 | 1.31 | 880 919 905 |
| 800.4 | 1.29 | 1.39 | 1.36 | 909 945 932 |
| 810.4 | 1.34 | 1.43 | 1.40 | 937 969 958 |
| 820.4 | 1.38 | 1.46 | 1.43 | 963 993 982 |
| 830.4 | 1.42 | 1.50 | 1.47 | 989 1016 1006 |
| 840.4 | 1.45 | 1.53 | 1.50 | 1013 1038 1029 |
| 850.4 | 1.49 | 1.55 | 1.53 | 1037 1060 1051 |
| 860.4 | 1.52 | 1.58 | 1.55 | 1060 1081 1073 |

Where some of the whole tensor's principal values are negative and others positive the crystal is hyperbolic, and guides light on cones. These are the ranges over which the number of negative values stays the same, leaving out those narrower than 3 cm⁻¹:

| From (cm⁻¹) | To (cm⁻¹) | Signs |
| --- | --- | --- |
| 122 | 126 | one principal value negative |
| 151 | 155 | one principal value negative |
| 178 | 183 | one principal value negative |
| 200 | 204 | one principal value negative |
| 205 | 208 | one principal value negative |
| 210 | 213 | one principal value negative |
| 234 | 237 | one principal value negative |
| 238 | 243 | one principal value negative |
| 249 | 253 | one principal value negative |
| 256 | 259 | one principal value negative |
| 263 | 268 | one principal value negative |
| 287 | 291 | one principal value negative |
| 297 | 300 | one principal value negative |
| 320 | 324 | one principal value negative |
| 333 | 337 | one principal value negative |
| 337 | 340 | two negative |
| 341 | 344 | two negative |
| 356 | 360 | one principal value negative |
| 366 | 370 | one principal value negative |
| 374 | 383 | one principal value negative |
| 392 | 400 | one principal value negative |
| 412 | 419 | one principal value negative |
| 423 | 427 | two negative |
| 427 | 433 | all three negative |
| 436 | 444 | one principal value negative |
| 459 | 464 | one principal value negative |
| 476 | 482 | one principal value negative |
| 483 | 487 | one principal value negative |
| 488 | 491 | one principal value negative |
| 496 | 502 | one principal value negative |
| 515 | 518 | one principal value negative |
| 529 | 534 | one principal value negative |
| 552 | 557 | one principal value negative |
| 562 | 566 | two negative |
| 568 | 574 | one principal value negative |
| 574 | 577 | two negative |
| 577 | 582 | one principal value negative |
| 585 | 594 | one principal value negative |
| 597 | 605 | one principal value negative |
| 615 | 629 | two negative |
| 630 | 635 | two negative |
| 640 | 645 | one principal value negative |
| 645 | 651 | two negative |
| 653 | 657 | all three negative |
| 659 | 666 | two negative |
| 667 | 671 | two negative |
| 672 | 677 | two negative |
| 677 | 695 | one principal value negative |

A flat face binds a surface polariton near where ε rises through −1, and a small sphere resonates where it rises through −2. Taking each axis as if it were isotropic, and leaving out crossings that lie within 1 cm⁻¹ of a mode with strength along that axis:

| Axis | ε = −1 (cm⁻¹) | ε = −2 (cm⁻¹) |
| --- | --- | --- |
| x | 106, 148, 152, 168, 203, 216, 237, 249, 275, 290, 295, 303, 313, 335, 338, 343, 354, 372, 401, 413, 420, 425, 431, 478, 500, 555, 566, 577, 591, 617, 632, 638, 665, 669, 678 | 106, 148, 152, 168, 203, 216, 236, 249, 258, 275, 290, 303, 312, 335, 338, 342, 351, 354, 371, 401, 413, 420, 425, 430, 478, 499, 554, 565, 576, 590, 616, 632, 637, 663, 668, 675 |
| y | 123, 148, 152, 168, 173, 182, 193, 197, 226, 250, 330, 335, 373, 377, 421, 437, 498, 566, 586, 604, 637 | 123, 148, 152, 173, 182, 192, 196, 226, 249, 330, 335, 343, 346, 373, 376, 398, 420, 433, 566, 572, 586, 602, 627 |
| z | 152, 160, 173, 196, 210, 226, 263, 302, 321, 343, 351, 359, 394, 397, 418, 426, 432, 453, 461, 479, 498, 517, 532, 579, 622, 639, 657, 662 | 152, 160, 173, 209, 226, 302, 318, 321, 343, 358, 365, 394, 397, 417, 426, 430, 453, 461, 478, 516, 531, 578, 621, 637, 654 |

With a break of under 0.5 cm⁻¹ taken as none, the widest band in which ε is under −1 is 650.6–657.9 cm⁻¹ along x, 613.0–634.3 cm⁻¹ along y and 630.2–638.6 cm⁻¹ along z. Such a band can end within 1 cm⁻¹ of a mode, and so at a crossing that the table leaves out.

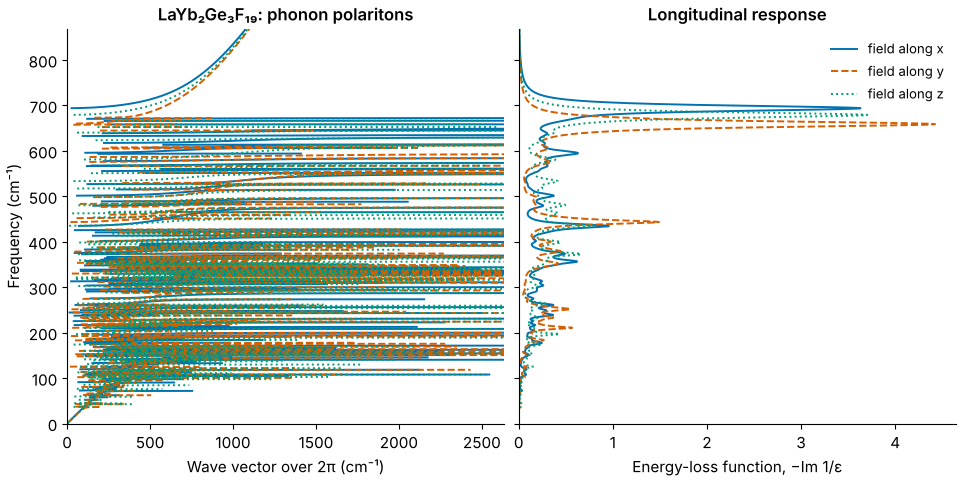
Left: the dispersion of light in polymorph F2 of LaYb2Ge3F19, without damping, for a field along each Cartesian axis. No wave travels where a curve is missing. Right: the energy-loss function with the assumed widths, which peaks at the longitudinal frequencies.

The widest ranges over which it is hyperbolic without a break, on a grid with steps of 0.14 cm⁻¹, are 659–695, 613–635 and 560–582 cm⁻¹.
